# Surface energies, cleavage and equilibrium shape: Y2Ti3Pb3H30, polymorph S15

The nominal charges in Y2Ti3Pb3H30 are Y +3, Ti +4, Pb +4 and H -1.

## Set-up

The slabs are cut from polymorph S15, as DFT relaxed it. Miller indices refer to the conventional P1 cell with a = 3.292, b = 3.368 and c = 40.214 Å, α = 87.9°, β = 89.4° and γ = 90.0°.

A face's energy γ is what it costs to make a unit of its area, found from a slab with two faces: γ = (E_slab − N e_crystal)/2A, where the slab has N atoms and A is the area of one side. It sets which faces a crystal shows, where it cleaves, and how much small particles or thin films pay for their surface.

The many faces and cuts are ranked first in PET-MAD, an open machine-learned potential trained on r²SCAN, with the D3 dispersion correction added. The faces tried are the lattice's densest planes and those whose planes of atoms lie furthest apart. Each is cut between every two planes of atoms, through a plane whose atoms can be shared between the two sides, and along the path that breaks the weakest bonds, which needn't be flat. Every slab has the crystal's own composition. The lowest cuts are relaxed with their middle held, first in their own symmetry and then after a random shake of 0.1 Å.

## The ranking in PET-MAD

| Face | Spacing of lattice planes (Å) | Widest empty space between planes of atoms (Å) | Faces of its kind, with their opposites |
| --- | --- | --- | --- |
| (001) | 40.19 | 2.99 | 2 |
| (010) | 3.37 | 0.28 | 2 |
| (011) | 3.37 | 0.26 | 2 |
| (0 1 −1) | 3.34 | 0.24 | 2 |
| (012) | 3.34 | 0.23 | 2 |
| (0 1 −2) | 3.30 | 0.30 | 2 |
| (013) | 3.29 | 0.31 | 2 |
| (100) | 3.29 | 0.88 | 2 |
| (101) | 3.28 | 0.36 | 2 |
| (1 0 −1) | 3.28 | 0.38 | 2 |
| (021) | 1.68 | 1.27 | 2 |
| (1 −1 0) | 2.35 | 0.91 | 2 |
| (110) | 2.35 | 0.86 | 2 |

(021) gave no usable slab, being too large or rejected as below.

For the cuts that were relaxed the program returned the following, with energies in J/m². Each relaxation has at most 90 steps, and a shake is kept only if it gains over 0.02 J/m² and 4%. A result is rejected if an atom moves over 3 Å, atoms come too close, the slab swells by 2.4 Å or its surface energy falls below −0.03 J/m², which may also drop a real reconstruction. Broken bonds are counted for one surface cell, whose area is given. A bond's cutoff is put in the widest gap among that pair's distances in the crystal, between 1.15 and 1.4 times the shortest, which gives 3.01 Å for Pb–H, 2.76 Å for Y–H, 2.37 Å for Ti–H and 3.77 Å for Ti–Ti.

| Face | Atoms | Area (Å²) | Like sides | Broken bonds | Largest move (Å) | As cut | Relaxed | Shaken |
| --- | --- | --- | --- | --- | --- | --- | --- | --- |
| (001) | 38 | 11.1 | no | none | 0.43 | 0.042 | 0.036 | 0.036 |
| (001) | 38 | 11.1 | no | none | 0.00 | 0.040 | 0.040 | 0.040 |
| (001) | 38 | 11.1 | no | none | 0.00 | 0.041 | 0.041 | 0.041 |
| (001) | 38 | 11.1 | no | none | 0.00 | 0.041 | 0.041 | 0.041 |
| (0 1 −2) | 114 | 135.0 | no | 5 Ti–H, 9 Y–H, 1 Pb–H, 7 Ti–Ti | 2.57 | 0.678 | 0.428 | 0.427 |
| (013) | 114 | 135.3 | no | 9 Y–H, 5 Ti–H, 7 Ti–Ti, 1 Pb–H | 2.91 | 0.667 | 0.430 | rejected |
| (0 1 −1) | 114 | 133.3 | no | 5 Ti–H, 9 Y–H, 1 Pb–H, 7 Ti–Ti | 2.40 | 0.689 | 0.438 | 0.436 |
| (012) | 114 | 133.4 | no | 5 Ti–H, 7 Ti–Ti, 9 Y–H, 1 Pb–H | 2.48 | 0.685 | 0.443 | 0.442 |
| (0 1 −2) | 114 | 135.0 | no | 5 Ti–H, 9 Y–H, 7 Ti–Ti, 1 Pb–H | 2.94 | 0.668 | 0.448 | rejected |
| (011) | 114 | 132.5 | no | 5 Ti–H, 7 Ti–Ti, 1 Pb–H, 9 Y–H | 2.54 | 0.691 | 0.449 | 0.448 |
| (013) | 114 | 135.3 | no | 9 Y–H, 5 Ti–H, 1 Pb–H, 7 Ti–Ti | 2.07 | 0.681 | 0.459 | 0.459 |
| (012) | 114 | 133.4 | no | 5 Ti–H, 7 Ti–Ti, 1 Pb–H, 9 Y–H | 1.99 | 0.686 | 0.469 | 0.468 |
| (0 1 −1) | 114 | 133.3 | no | 5 Ti–H, 7 Ti–Ti, 9 Y–H, 1 Pb–H | 2.02 | 0.687 | 0.469 | 0.468 |
| (011) | 114 | 132.5 | no | 5 Ti–H, 7 Ti–Ti, 1 Pb–H, 9 Y–H | 1.98 | 0.691 | 0.473 | 0.472 |
| (010) | 114 | 132.4 | no | 1 Pb–H, 5 Ti–H, 7 Ti–Ti, 9 Y–H | 1.98 | 0.716 | 0.475 | 0.474 |
| (010) | 114 | 132.4 | no | 5 Ti–H, 7 Ti–Ti, 9 Y–H, 1 Pb–H | 2.03 | 0.712 | 0.481 | 0.465 |
| (101) | 114 | 135.7 | no | 8 Y–H, 6 Ti–H, 7 Ti–Ti | 1.96 | 0.755 | 0.488 | 0.487 |
| (1 0 −1) | 114 | 135.9 | no | 2 Pb–H, 6 Ti–H, 8 Y–H, 7 Ti–Ti | 2.40 | 0.827 | 0.526 | 0.520 |
| (100) | 114 | 135.4 | no | 6 Ti–H, 8 Y–H, 7 Ti–Ti | 2.32 | 0.860 | 0.530 | 0.523 |
| (101) | 114 | 135.7 | no | 6 Ti–H, 8 Y–H, 7 Ti–Ti | 2.30 | 0.824 | 0.541 | 0.536 |
| (100) | 114 | 135.4 | no | 2 Pb–H, 8 Y–H, 6 Ti–H, 7 Ti–Ti | 2.31 | 0.854 | 0.545 | 0.543 |
| (110) | 152 | 189.3 | no | 13 Y–H, 11 Ti–H, 10 Ti–Ti, 1 Pb–H | 2.29 | 0.889 | 0.548 | 0.546 |
| (1 0 −1) | 114 | 135.9 | no | 8 Y–H, 6 Ti–H, 7 Ti–Ti | 1.85 | 0.845 | 0.592 | 0.591 |
| (110) | 152 | 189.3 | no | 11 Ti–H, 13 Y–H, 10 Ti–Ti, 1 Pb–H | 2.18 | 0.922 | 0.620 | 0.619 |
| (1 −1 0) | 152 | 189.3 | no | 13 Y–H, 11 Ti–H, 12 Ti–Ti, 1 Pb–H | 2.26 | 0.942 | 0.673 (cut to 40 steps, as more were rejected) | rejected |
| (1 −1 0) | 152 | 189.3 | no | 13 Y–H, 11 Ti–H, 10 Ti–Ti, 1 Pb–H | 2.20 | 0.966 | 0.714 | 0.714 |

A face's best cut is its lowest, though a tie within 5% goes to one with like sides, and then to the one with fewest atoms. The whole ranking took 32 minutes on a machine with 16 CPU cores.

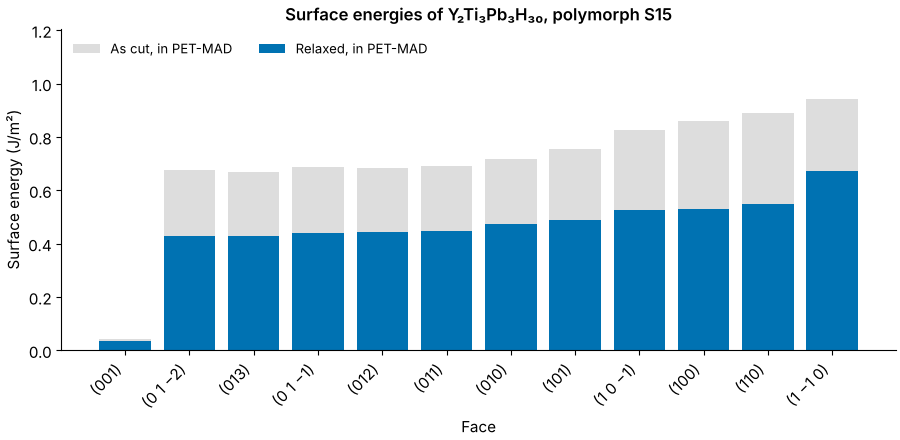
The energy of each face's best cut, before and after relaxing in PET-MAD.

## The equilibrium shape

By Wulff's construction, the shape of least surface energy for its volume has each face at a distance from the centre in proportion to its γ. A face whose plane lies outside the others' doesn't appear. Where a slab's sides differ, both get their mean energy.

| Face | γ (J/m²) | Share of the area |
| --- | --- | --- |
| (001) | 0.036 | 87% |
| (0 1 −2) | 0.428 | 4% |
| (013) | 0.430 | 2% |
| (0 1 −1) | 0.438 | none |
| (012) | 0.443 | none |
| (011) | 0.449 | none |
| (010) | 0.475 | none |
| (101) | 0.488 | 5% |
| (1 0 −1) | 0.526 | none |
| (100) | 0.530 | none |
| (110) | 0.548 | 2% |
| (1 −1 0) | 0.673 | none |

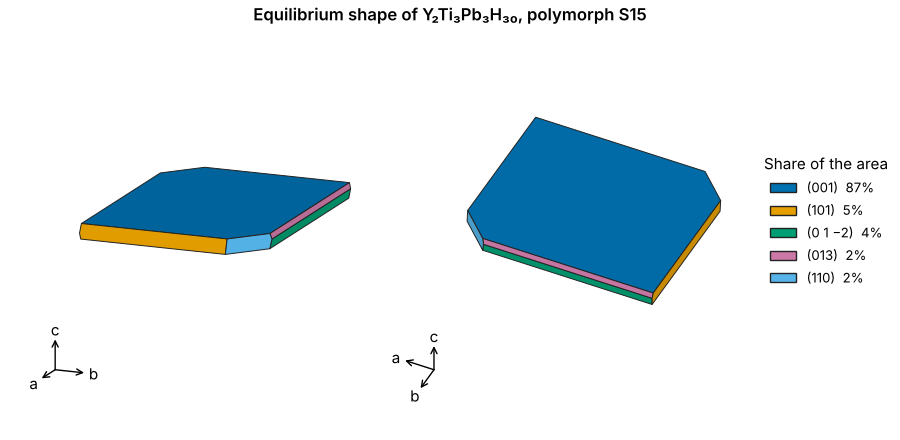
The equilibrium shape by Wulff's construction from PET-MAD's surface energies, seen from two directions. Faces that symmetry makes equal share a colour with their opposites, and the arrows are the cell's edges. It lacks (021), which gave no usable slab.

The mean over the area is Σ share × γ = 0.093 J/m², and the faces' spread about it is 158% of that. With the distances in units of γ, the shape has an area of 1.898 and a volume of 0.05897, so its shape factor A/V^(2/3) is 12.53, against (36π)^(1/3) = 4.84 for a sphere. The crystal has 11.73 Å³ an atom, so a particle whose volume is that of a cube of side L has a surface energy per atom of 5.82 meV/Å² × 12.53 × 11.73 Å³/L, which is 17 meV for 5 nm, 4 meV for 20 nm and 1 meV for 100 nm.

## The slabs' thickness

Low cuts are relaxed again in PET-MAD, and then with more repeats and a deeper skin of free atoms. They aren't shaken, so they can lie above the ranking's values. It returned:

| Face | Atoms | Thickness (Å) | Energy (eV) | Crystal's energy per atom (eV) | γ (J/m²) |
| --- | --- | --- | --- | --- | --- |
| (001) | 38 | 38.62 | −161.0746 | −4.240103 | 0.0356 |
| (001) | 76 | 78.80 | −322.1988 | −4.240103 | 0.0354 |
| (001) | 114 | 118.99 | −483.3229 | −4.240103 | 0.0353 |

## Result

No slab was finished in DFT. In PET-MAD the lowest face is (001) at 0.04 J/m². Its cut breaks no bond of the crystal's first shells. Making two such faces takes 2γ = 0.07 J/m², or 4 meV/Å². In PET-MAD the 12 faces run from 0.04 to 0.67 J/m².

By PET-MAD's energies the equilibrium crystal has the most area on (001) (87% of its area), (101) (5%) and (0 1 −2) (4%), with a mean of 0.09 J/m².

## Limits

The faces are clean, in vacuum and at 0 K, and have the crystal's own composition. A rearrangement that one shake missed, a reconstruction in a larger cell, another termination or adsorbed molecules could lower them. The shape lacks (021), which gave no usable slab and might take a share of it. In PET-MAD an atom moves over 2 Å on (0 1 −2), (013), (0 1 −1), (012), (011), (1 0 −1), (100), (110) and (1 −1 0), which may be a reaction. DFT didn't check that, and the ranking depends on it. (001) has no DFT value, since its run didn't finish. PET-MAD's values have no error bar. Spin–orbit coupling is left out, though it is strong in Pb.


